# Inelastic neutron scattering: Ge2Bi3Sb3F32, polymorph F1

The nominal charges in Ge2Bi3Sb3F32 are Ge +4, Bi +3, Sb +5 and F -1.

The phonons here are calculated in the learned interatomic potential that was used for the structure search.

A neutron that creates a phonon loses that phonon's energy, so the scattering at each momentum transfer Q maps the spectrum. For one mode of angular frequency ω and eigenvector e, the strength is |Σ b·exp(−Q·U·Q/2)·(Q·e)/√m|²·(n + 1)·ħ/(2ω). Σ runs over the primitive cell's N atoms, b is the natural element's coherent scattering length in pymatgen's table, U the atom's mean square displacement, m its mass and n the mode's occupation. The dynamical matrix is taken at Q with the atoms' positions in its phases, so e already holds the phase factor through which the atoms interfere. S(Q, E) is the sum of the strengths in an energy bin, averaged over the directions of Q, and divided by N and by the bin's width. Modes under 0.1 THz are left out.

Polymorph F1's values are those of ordering F1-1 (P1, 40 atoms) alone. It stands for 100% of the weight at 300 K, which is its own and that of any other orderings that weren't calculated and are assigned to it. It is periodic, so disorder among the sites isn't included.

## Polymorph F1

The phonons are the learned potential's, from a supercell of 2720 atoms. In each of 40 shells of Q, 0.25 1/Å thick, 100 vectors were drawn at random. The table gives S(Q, E) in thousandths of fm² per meV and atom, averaged over ranges of Q in 1/Å. Empty rows are skipped. Below the optical modes the scattering comes from few of the vectors, and is the least sure. Warming fills the low modes, but its thermal factor also weakens every one-phonon line, so the warm spectrum can lie under the cold one at high energies.

| Energy (meV) | 20 K, Q 0 to 2 | 20 K, Q 2 to 4 | 20 K, Q 4 to 6 | 20 K, Q 6 to 8 | 20 K, Q 8 to 10 | 300 K, Q 2 to 10 |
| --- | --- | --- | --- | --- | --- | --- |
| 0.0 to 2.5 | 1.4 | 18.3 | 61.7 | 70.4 | 115.5 | 298.9 |
| 2.5 to 4.9 | 4.9 | 61.7 | 142.3 | 243.2 | 321.1 | 520.5 |
| 4.9 to 7.4 | 5.9 | 64.3 | 164.6 | 275.8 | 370.5 | 376.2 |
| 7.4 to 9.8 | 5.7 | 67.0 | 181.7 | 286.6 | 379.7 | 285.5 |
| 9.8 to 12.3 | 4.9 | 53.9 | 138.6 | 235.8 | 303.2 | 197.7 |
| 12.3 to 14.8 | 2.8 | 33.8 | 84.3 | 136.6 | 185.6 | 105.4 |
| 14.8 to 17.2 | 1.8 | 22.0 | 53.3 | 88.1 | 119.5 | 61.1 |
| 17.2 to 19.7 | 0.8 | 7.6 | 20.0 | 34.5 | 46.7 | 23.8 |
| 19.7 to 22.1 | 1.8 | 19.9 | 49.3 | 80.0 | 114.0 | 45.0 |
| 22.1 to 24.6 | 2.6 | 27.6 | 65.2 | 114.3 | 154.9 | 55.8 |
| 24.6 to 27.1 | 2.2 | 17.8 | 42.9 | 75.5 | 102.8 | 34.6 |
| 27.1 to 29.5 | 0.8 | 7.6 | 17.9 | 30.8 | 45.3 | 16.5 |
| 29.5 to 32.0 | 0.7 | 6.8 | 16.2 | 28.7 | 39.7 | 13.2 |
| 32.0 to 34.5 | 3.5 | 19.7 | 48.0 | 84.7 | 118.7 | 32.8 |
| 34.5 to 36.9 | 4.1 | 19.8 | 49.7 | 89.5 | 121.5 | 32.6 |
| 36.9 to 39.4 | 2.5 | 11.9 | 30.1 | 55.1 | 74.2 | 21.7 |
| 39.4 to 41.8 | 2.0 | 8.9 | 21.9 | 41.3 | 59.6 | 17.0 |
| 41.8 to 44.3 | 1.2 | 6.2 | 15.5 | 29.3 | 41.6 | 12.3 |
| 44.3 to 46.8 | 1.1 | 5.1 | 14.5 | 25.5 | 34.8 | 11.1 |
| 46.8 to 49.2 | 1.1 | 6.4 | 16.1 | 29.3 | 42.3 | 12.4 |
| 49.2 to 51.7 | 0.3 | 1.5 | 4.0 | 7.9 | 10.5 | 3.2 |
| 51.7 to 54.1 | 0.6 | 2.6 | 7.0 | 12.6 | 17.9 | 5.6 |
| 54.1 to 56.6 | 0.3 | 3.0 | 7.6 | 12.4 | 19.6 | 5.6 |
| 56.6 to 59.1 | 0.3 | 3.1 | 6.6 | 11.5 | 17.7 | 5.1 |
| 59.1 to 61.5 | 0.2 | 1.7 | 4.5 | 7.7 | 11.8 | 3.2 |
| 61.5 to 64.0 | 0.2 | 1.6 | 4.2 | 6.7 | 9.7 | 2.9 |
| 64.0 to 66.4 | 0.4 | 3.4 | 9.2 | 14.3 | 22.5 | 6.1 |
| 66.4 to 68.9 | 0.5 | 3.4 | 8.9 | 14.4 | 22.4 | 6.0 |
| 68.9 to 71.4 | 0.3 | 2.2 | 5.8 | 10.4 | 14.7 | 4.1 |
| 71.4 to 73.8 | 0.8 | 3.3 | 9.2 | 15.3 | 24.0 | 6.2 |
| 73.8 to 76.3 | 0.7 | 3.1 | 8.2 | 13.7 | 20.8 | 5.3 |
| 76.3 to 78.8 | 0.6 | 2.5 | 6.2 | 10.9 | 16.9 | 4.3 |
| 78.8 to 81.2 | 0.7 | 2.6 | 6.2 | 12.2 | 18.7 | 4.6 |
| 81.2 to 83.7 | 0.5 | 2.0 | 5.0 | 9.0 | 14.7 | 3.5 |
| 83.7 to 86.1 | 0.3 | 1.1 | 2.8 | 5.7 | 7.9 | 1.6 |
| 88.6 to 91.1 | 0.5 | 3.2 | 7.7 | 13.2 | 20.1 | 4.7 |
| 91.1 to 93.5 | 0.6 | 3.1 | 7.3 | 12.9 | 19.5 | 4.2 |
| 93.5 to 96.0 | 0.2 | 1.1 | 2.7 | 4.5 | 6.9 | 1.4 |

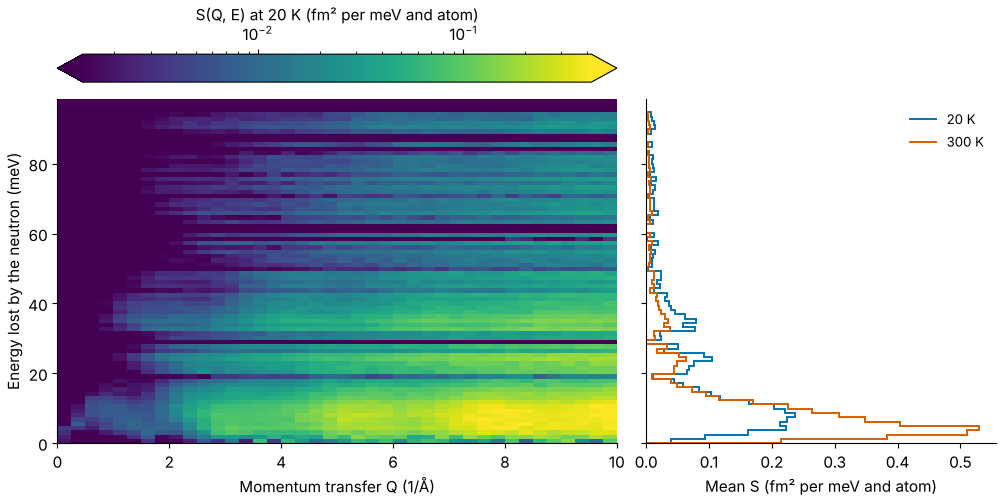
The coherent one-phonon scattering by a powder of F1 at 20 K (left, on a logarithmic scale), and its mean over Q from 2 to 10 1/Å at two temperatures (right). The speckle comes from sampling 100 vectors in each shell of Q.

These are the peaks of the mean spectrum at 20 K. A peak is a bin, 1.23 meV wide, that stands over three combined standard errors above the dip between it and any higher one. The search starts after the first bin that lies wholly above 0.1 THz, and at most the ten highest are listed.

| Energy (meV) | THz | S (fm² per meV and atom) | Standard error of S over ten batches of directions |
| --- | --- | --- | --- |
| 8.0 | 1.93 | 0.2360 | ±0.0035 |
| 24.0 | 5.80 | 0.1043 | ±0.0009 |
| 27.7 | 6.69 | 0.0508 | ±0.0007 |
| 32.6 | 7.88 | 0.0775 | ±0.0006 |
| 35.1 | 8.48 | 0.0784 | ±0.0012 |
| 42.5 | 10.26 | 0.0336 | ±0.0007 |
| 44.9 | 10.86 | 0.0223 | ±0.0006 |
| 47.4 | 11.45 | 0.0239 | ±0.0003 |
| 57.2 | 13.84 | 0.0186 | ±0.0003 |
| 65.8 | 15.92 | 0.0182 | ±0.0004 |

## Limits

As a test, six supercells were drawn from the harmonic phonons' own distribution of displacements, with zero-point motion. This is the rms force that the harmonic constants miss in them, as a share of the whole, at the first of 100, 300 and 600 K where it passes 40%. The test's supercell is smaller than the phonons', and has harmonic constants of its own. A large share need not shift an element's mean frequency much.

| T (K) | All atoms of F1 | F | Ge | Sb | Bi |
| --- | --- | --- | --- | --- | --- |
| 600 | 48% | 52% | 42% | 40% | 47% |

The bars cover the sampling alone. Incoherent scattering, absorption, scattering by several phonons and the modes' widths are left out, as is which Q and E an instrument can reach. With the force constants interpolated between the supercell's own wave vectors, F1 has imaginary modes down to 0.17i THz, which are left out of any sum that meets them. At q = (0, 1/8, −1/8) in the conventional cell's reciprocal axes, interpolation gives 0.17i THz, and a supercell that holds that wave vector gives 0.23 THz. So that mode is an artefact of the interpolation. In F1 48% of the rms force at 600 K isn't harmonic, so its values at that temperature and above are rough. No separate long-range electric term is added to the phonons, so the splitting of longitudinal from transverse optical modes is missing at Γ and rough near it.
